# The vibrations of KRbNb3TlO9

The nominal charges in KRbNb3TlO9 are K +1, Rb +1, Nb +5, Tl +1 and O -2. These are the harmonic vibrations of its low states, in a learned interatomic potential.

## S1, at 0.0 meV/atom

Harmonic phonons, in a supercell of 75 atoms: the mean frequency is 9.65 THz and the highest 29.04 THz.
At Γ, in THz: 0.00 0.00 0.00 1.21 1.34 1.71 2.02 2.08 2.83 2.83 3.10 3.59 3.74 4.21 4.40 5.18 5.48 5.51 6.58 6.60 7.00 7.25 7.38 7.92 7.96 8.26 8.72 8.96 9.06 9.76 10.21 10.44 10.90 11.70 13.92 14.45 15.34 15.57 17.83 18.21 20.45 21.36 22.34 24.49 25.73
This small supercell only interpolates most wave vectors, so imaginary modes in it are weak evidence of instability. They came out at q = (0, 0.5, 0), 3.45i THz; q = (0, 0.5, 0.5), 3.45i THz; q = (0.5, 0, 0), 3.07i THz; q = (0.5, 0, 0.5), 2.99i THz.
On the mesh, 1.0% of the modes came out below 0.3i THz. Imaginary modes count as real in what follows.
The zero-point energy is 60.1 meV/atom. The vibrational free energy is 22.1 meV/atom at 300 K and -218.2 at 900 K, with entropies of 2.94 and 5.91 k per atom.

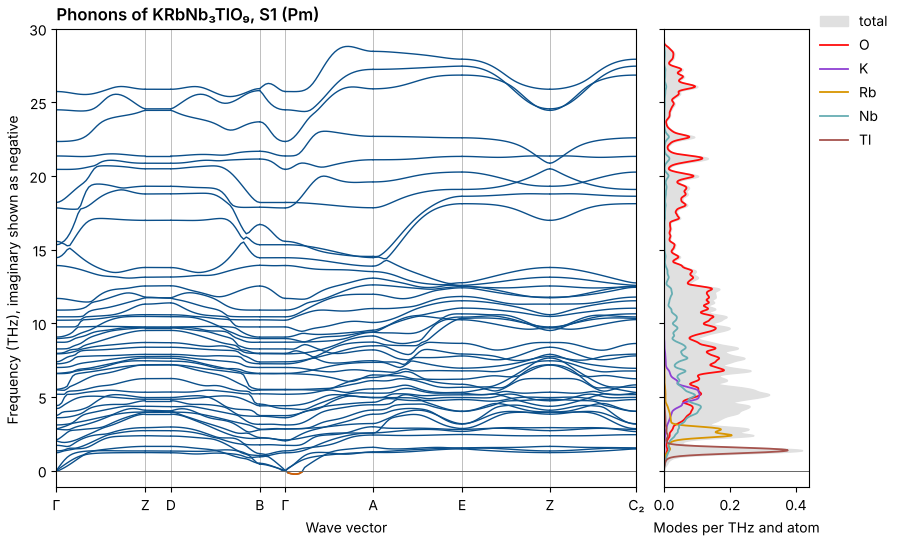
The phonon dispersion of S1, the lowest state, and its density of states by element, from finite displacements in a supercell of 480 atoms in the learned potential, with no splitting of longitudinal and transverse optical modes at Γ. A branch dips to 0.24i THz, but only where it is interpolated: at the wave vectors that the supercell holds, none is imaginary. The search's smaller supercell had given 3.45i THz at q = (0, 0.5, 0), which this one doesn't bear out. The top tenth of the frequency range, which ends near 28.8 THz, is 93% O by kinetic energy, and the lowest 15% of the modes are 43% Tl and 36% Rb.

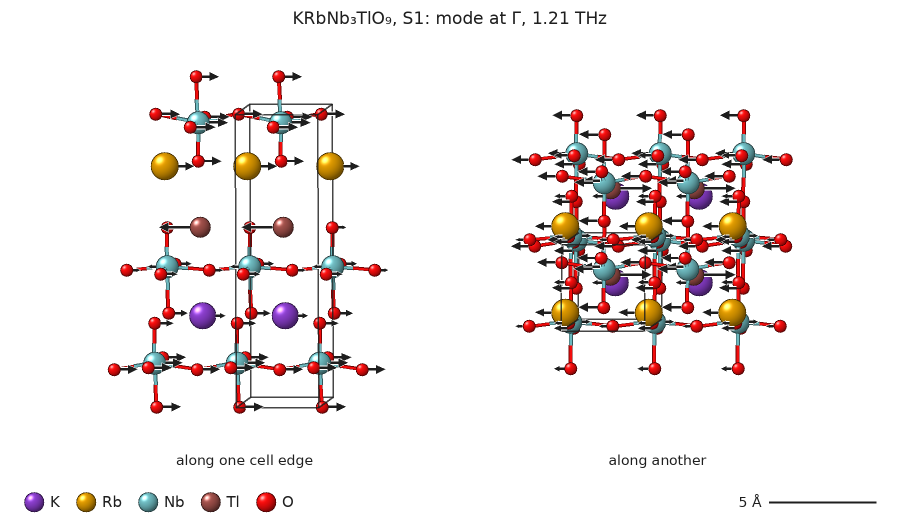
The lowest optical mode at Γ, in S1: 1.21 THz (40 cm⁻¹). By kinetic energy it is 61% Tl and 21% Nb. The arrows give the atoms' displacements, much enlarged and seen along two edges of the cell. Those under 15% of the largest are left out.

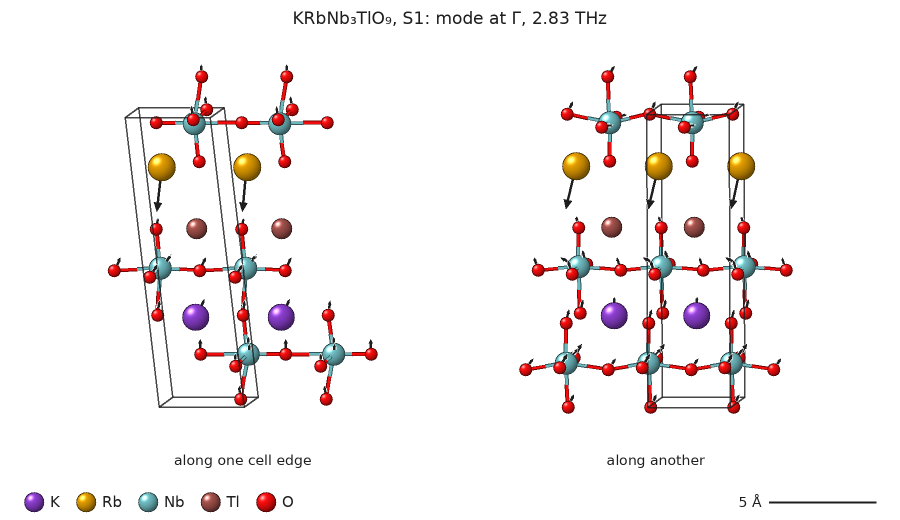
The mode at Γ in which Rb carries most of the motion, in S1: 2.83 THz (94 cm⁻¹). By kinetic energy it is 75% Rb and 14% Nb. The arrows give the atoms' displacements, much enlarged and seen along two edges of the cell. Those under 15% of the largest are left out.

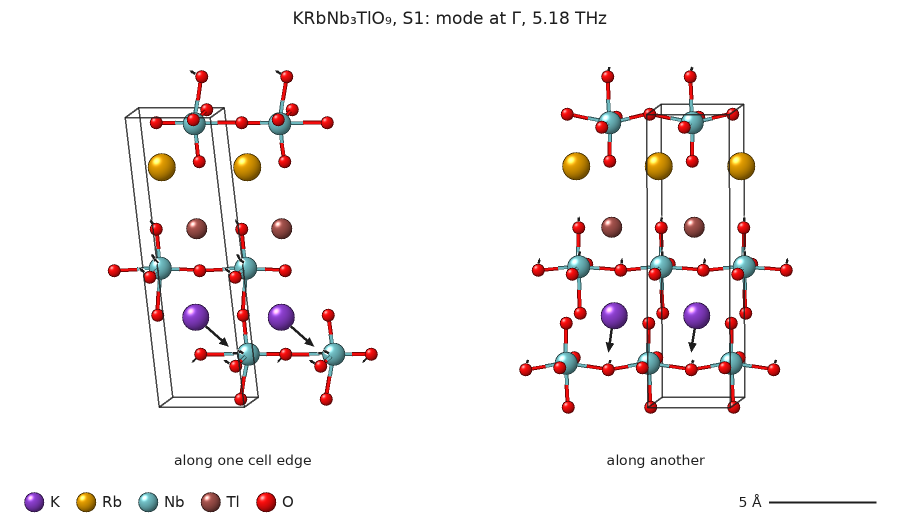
The mode at Γ in which K carries most of the motion, in S1: 5.18 THz (173 cm⁻¹). By kinetic energy it is 80% K and 12% Nb. The arrows give the atoms' displacements, much enlarged and seen along two edges of the cell. Those under 15% of the largest are left out.

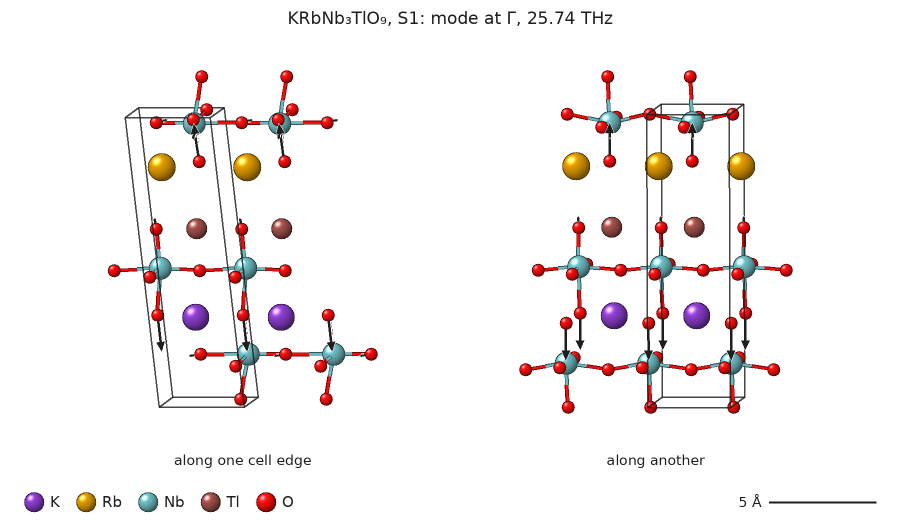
The highest mode at Γ, in S1: 25.74 THz (858 cm⁻¹). By kinetic energy it is 88% O and 12% Nb. The arrows give the atoms' displacements, much enlarged and seen along two edges of the cell. Those under 15% of the largest are left out.

## S17, at +1.2 meV/atom

Harmonic phonons, in a supercell of 120 atoms: the mean frequency is 9.70 THz and the highest 26.96 THz.
This small supercell only interpolates most wave vectors, so imaginary modes in it are weak evidence of instability. They came out at q = (0, 0.5, 0), 2.30i THz; q = (0, 0.5, 0.5), 1.37i THz.
On the mesh, 0.4% of the modes came out below 0.3i THz. Imaginary modes count as real in what follows.
The zero-point energy is 60.2 meV/atom. The vibrational free energy is 28.2 meV/atom at 300 K and -198.4 at 900 K, with entropies of 2.66 and 5.65 k per atom.

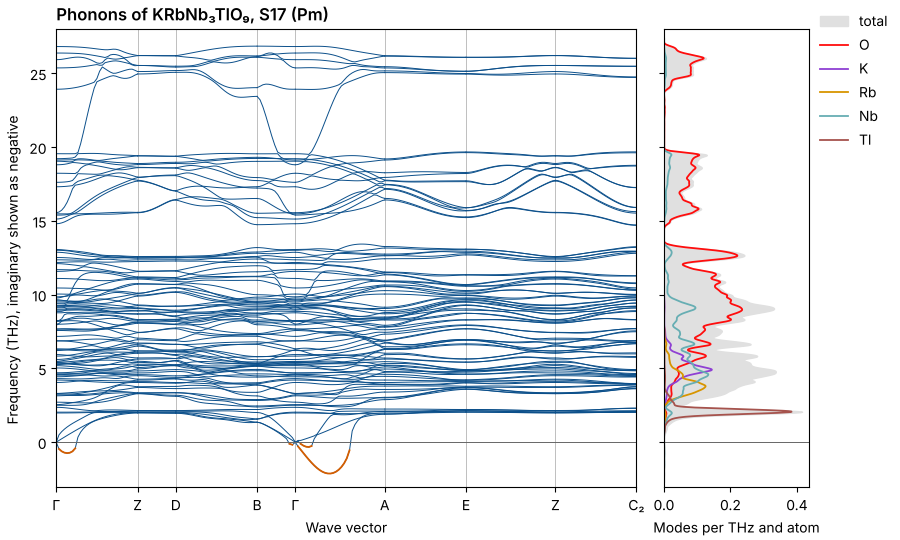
The phonon dispersion of S17, at +1.2 meV/atom, and its density of states by element, from finite displacements in a supercell of 960 atoms in the learned potential, with no splitting of longitudinal and transverse optical modes at Γ. A branch dips to 2.13i THz, but only where it is interpolated: at the wave vectors that the supercell holds, none is imaginary. The search's smaller supercell had given 2.30i THz at q = (0, 0.5, 0), which this one doesn't bear out. The top tenth of the frequency range, which ends near 26.9 THz, is 94% O by kinetic energy, and the lowest 15% of the modes are 43% Tl, 25% Rb and 20% Nb.
